# The orderings of Hg2Ge3Ru3Pb4F44 on framework F1

The nominal charges in Hg2Ge3Ru3Pb4F44 are Hg +2, Ge +4, Ru +4, Pb +4 and F -1. This lists ways in which its elements can be arranged on one framework, each relaxed, atoms and cell together. These energies come from a learned interatomic potential, not from DFT, and are for static structures at zero pressure.

Framework F1 was taken from state S1. In its cell of 56 atoms, Ge, Ru and Pb share sites, which gives 4200 arrangements. With the shared sites taken as alike it has space group P1, and 1 symmetry operations map the cell on itself. Symmetry leaves 4200 distinct ones, and all were relaxed. In 456 the atoms left the framework as they relaxed.

The mean cell, in Å and degrees: a 7.879, b 7.703, c 13.793, α 80.6, β 78.1, γ 79.8
Its other atoms, in fractional coordinates:
Hg 0.538 0.952 0.258
Hg 0.062 0.444 0.258
F 0.838 0.935 0.175
F 0.780 0.505 0.282
F 0.449 0.680 0.305
F 0.330 0.028 0.415
F 0.145 0.983 0.048
F 0.274 0.489 0.083
F 0.506 0.197 0.072
F 0.028 0.243 0.414
F 0.890 0.244 0.983
F 0.621 0.523 0.974
F 0.128 0.731 0.209
F 0.965 0.969 0.336
F 0.237 0.300 0.538
F 0.235 0.270 0.965
F 0.995 0.223 0.180
F 0.636 0.189 0.283
F 0.322 0.380 0.302
F 0.904 0.568 0.077
F 0.270 0.016 0.216
F 0.688 0.817 0.386
F 0.991 0.619 0.411
F 0.592 0.827 0.096
F 0.371 0.670 0.540
F 0.251 0.986 0.851
F 0.105 0.348 0.786
F 0.774 0.475 0.762
F 0.487 0.413 0.684
F 0.715 0.976 0.534
F 0.016 0.575 0.608
F 0.640 0.857 0.901
F 0.551 0.381 0.433
F 0.042 0.895 0.505
F 0.199 0.667 0.729
F 0.871 0.814 0.722
F 0.575 0.481 0.159
F 0.695 0.641 0.566
F 0.504 0.802 0.720
F 0.914 0.886 0.980
F 0.918 0.090 0.817
F 0.248 0.973 0.613
F 0.360 0.565 0.885
F 0.932 0.611 0.885
F 0.565 0.245 0.878
F 0.913 0.163 0.617
The shared sites:
1 0.056 0.975 0.192
2 0.978 0.571 0.744
3 0.446 0.653 0.650
4 0.551 0.436 0.300
5 0.155 0.120 0.510
6 0.426 0.382 0.983
7 0.750 0.704 0.002
8 0.852 0.805 0.466
9 0.703 0.078 0.746
10 0.053 0.097 0.917

Each line gives the elements on the shared sites in that order, the space group before relaxing if it isn't P1, the number of arrangements that symmetry makes the same as this one, the relaxed volume in Å³/atom, and the energy in meV per atom above the lowest state of Hg2Ge3Ru3Pb4F44 that the search found. These are the 100 lowest of the 4200, in no order.

Ge Ru Ge Pb Ru Ru Pb Ge Pb Pb, ×1, 14.22, +9.7
Ge Ge Ru Ru Ru Pb Ge Pb Pb Pb, ×1, 13.61, +5.2
Ge Pb Ge Ru Ru Ru Pb Ge Pb Pb, ×1, 14.36, +9.3
Pb Ru Ge Ru Ru Ge Pb Ge Pb Pb, ×1, 14.10, +12.9
Pb Ge Ge Ru Ru Ge Ru Pb Pb Pb, ×1, 13.61, +12.4
Ge Ru Ge Ru Ru Ge Pb Pb Pb Pb, ×1, 13.63, +1.7
Ge Ge Pb Ru Ru Pb Ge Pb Pb Ru, ×1, 13.74, +11.6
Ge Pb Ru Ge Ru Pb Ge Pb Pb Ru, ×1, 14.01, +10.0
Ru Ge Ge Pb Ru Ru Pb Pb Pb Ge, ×1, 13.97, +11.1
Ge Ge Ge Pb Ru Ru Pb Ru Pb Pb, ×1, 14.11, +10.9
Ge Ge Ru Ru Ge Ru Pb Pb Pb Pb, ×1, 13.69, +9.2
Pb Ge Ge Ru Ru Ru Pb Ge Pb Pb, ×1, 14.33, +11.9
Ge Pb Ge Ru Ru Ge Ru Pb Pb Pb, ×1, 13.78, +8.0
Ge Ge Ge Ru Ru Ru Pb Pb Pb Pb, ×1, 13.65, 0.0
Ru Ge Ge Ru Ru Pb Ge Pb Pb Pb, ×1, 13.79, +4.6
Ru Ge Pb Ge Ru Ru Pb Ge Pb Pb, ×1, 14.19, +12.1
Ge Ge Pb Ru Ru Pb Ru Ge Pb Pb, ×1, 14.10, +9.3
Ge Pb Ge Ru Ru Ge Pb Ru Pb Pb, ×1, 14.17, +9.7
Ge Ru Pb Ge Ru Ru Pb Pb Pb Ge, ×1, 14.03, +8.0
Ru Ge Ge Ge Ru Pb Ru Pb Pb Pb, ×1, 13.90, +12.0
Ge Ru Pb Ge Ru Pb Ge Ru Pb Pb, ×1, 14.13, +11.8
Ge Ru Ge Pb Ru Ge Pb Ru Pb Pb, ×1, 14.08, +11.4
Ge Pb Pb Ru Ru Pb Ge Ge Pb Ru, ×1, 14.06, +12.4
Ge Ge Pb Ru Ru Ge Ru Pb Pb Pb, ×1, 13.65, +5.0
Ge Pb Pb Ru Ru Pb Ge Ru Pb Ge, ×1, 13.96, +12.1
Ge Ru Ge Ge Ru Pb Pb Pb Pb Ru, ×1, 14.10, +13.0
Ge Ru Pb Ru Ru Ge Pb Ge Pb Pb, ×1, 13.96, +7.4
Ge Ge Ru Ge Ru Ru Pb Pb Pb Pb, ×1, 13.55, +6.6
Ge Pb Ru Ru Ru Ge Ge Pb Pb Pb, ×1, 13.96, +12.0
Ge Ru Pb Ru Ge Ru Pb Pb Pb Ge, ×1, 14.10, +9.9
Pb Ge Ge Ru Ru Pb Ge Pb Pb Ru, ×1, 13.76, +10.8
Ge Ge Pb Ru Ru Ge Pb Ru Pb Pb, ×1, 13.88, +7.2
Ge Ge Pb Ge Ru Ru Pb Pb Pb Ru, ×1, 13.78, +9.4
Ru Ge Pb Ru Ru Ge Pb Pb Pb Ge, ×1, 13.78, +7.7
Ge Pb Ge Ru Ru Pb Ru Ge Pb Pb, ×1, 14.50, +12.3
Ge Ge Ge Ru Ru Pb Pb Ru Pb Pb, ×1, 14.19, +7.7
Ru Ge Ge Ru Ru Pb Pb Pb Pb Ge, ×1, 13.97, +9.9
Ge Ge Pb Ru Ru Ru Pb Ge Pb Pb, ×1, 14.02, +6.5
Ge Ru Ru Ge Ru Ge Pb Pb Pb Pb, ×1, 14.32, +8.7
Ru Ge Pb Ru Ru Pb Ge Ge Pb Pb, ×1, 14.12, +12.2
Ru Ge Ge Ge Ru Ru Pb Pb Pb Pb, ×1, 13.69, +6.6
Ge Ru Pb Ge Ru Pb Ru Pb Pb Ge, ×1, 14.21, +13.1
Ge Ge Ge Ru Ru Pb Ru Pb Pb Pb, ×1, 13.82, +1.8
Ge Ru Pb Ge Ru Ge Pb Pb Pb Ru, ×1, 13.91, +11.0
Ge Ru Pb Ru Ru Pb Ge Pb Pb Ge, ×1, 13.87, +10.2
Ru Pb Ge Ru Ru Ge Ge Pb Pb Pb, ×1, 14.22, +11.6
Ge Ru Ge Ru Ru Pb Pb Ge Pb Pb, ×1, 14.31, +6.8
Ge Ge Ru Ru Ge Pb Ru Pb Pb Pb, ×1, 13.67, +11.7
Pb Ru Ge Ge Ru Ru Pb Pb Pb Ge, ×1, 13.94, +12.0
Ge Ge Ru Ru Pb Ru Pb Pb Pb Ge, ×1, 13.96, +11.9
Pb Ge Ge Ge Ru Ru Pb Ru Pb Pb, ×1, 14.26, +12.5
Ge Ge Pb Ru Ru Pb Ge Ru Pb Pb, ×1, 14.07, +6.2
Ge Ge Pb Ru Ru Ru Pb Pb Pb Ge, ×1, 13.92, +5.2
Ru Ge Ge Ru Ru Pb Pb Ge Pb Pb, ×1, 14.18, +12.4
Ge Pb Ru Ge Ru Ru Pb Pb Pb Ge, ×1, 14.19, +11.8
Pb Ru Ge Ge Ru Ru Pb Ge Pb Pb, ×1, 14.40, +12.2
Ge Ru Ge Ge Ru Ru Pb Pb Pb Pb, ×1, 13.73, +3.0
Pb Ge Ge Ru Ru Pb Ru Pb Pb Ge, ×1, 13.85, +12.1
Ge Ru Ge Ru Ru Pb Pb Pb Pb Ge, ×1, 14.03, +6.3
Ge Ru Ru Ru Ge Pb Pb Pb Pb Ge, ×1, 14.07, +13.1
Ru Ge Ru Ge Ru Ge Pb Pb Pb Pb, ×1, 13.43, +12.2
Ge Ru Pb Ru Ru Pb Ge Ge Pb Pb, ×1, 14.12, +7.1
Ge Pb Ge Ru Ru Ru Ge Pb Pb Pb, ×1, 13.79, +6.1
Pb Ru Ge Ru Ru Ge Ge Pb Pb Pb, ×1, 14.22, +12.1
Ge Ru Pb Ru Ru Ge Pb Pb Pb Ge, ×1, 13.74, +5.5
Ge Pb Ru Ru Ge Ru Ge Pb Pb Pb, ×1, 14.09, +13.0
Ru Pb Ge Ge Ru Ru Pb Pb Pb Ge, ×1, 13.94, +12.6
Ru Ge Pb Ru Ge Ru Pb Pb Pb Ge, ×1, 13.97, +13.0
Ge Ge Pb Ru Ge Ru Pb Ru Pb Pb, ×1, 13.93, +12.9
Ge Pb Ge Ge Ru Ru Pb Ru Pb Pb, ×1, 14.37, +10.4
Ge Pb Ge Ru Ru Pb Ru Pb Pb Ge, ×1, 14.04, +5.5
Ru Ge Pb Ru Ru Ge Pb Ge Pb Pb, ×1, 13.99, +10.3
Ge Ru Pb Ru Ge Ru Pb Ge Pb Pb, ×1, 13.96, +12.7
Pb Ge Pb Ru Ge Ru Ru Ge Pb Pb, ×1, 14.09, +13.1
Ge Ge Pb Ru Ge Ru Ru Pb Pb Pb, ×1, 13.61, +10.8
Ru Ge Pb Ge Ru Ru Pb Pb Pb Ge, ×1, 14.02, +10.2
Ge Ru Ge Ge Ru Pb Ru Pb Pb Pb, ×1, 13.98, +11.1
Ge Ge Pb Ge Ru Ru Pb Ru Pb Pb, ×1, 13.94, +7.5
Ge Pb Ru Ru Ru Pb Ge Pb Pb Ge, ×1, 14.05, +10.1
Ge Pb Ru Ge Ru Ge Pb Pb Pb Ru, ×1, 14.04, +13.1
Ge Ge Pb Ru Ru Ru Ge Pb Pb Pb, ×1, 13.54, +6.5
Pb Ge Ge Ru Ru Ru Pb Pb Pb Ge, ×1, 13.98, +9.2
Ge Ru Ge Ge Ru Pb Pb Ru Pb Pb, ×1, 14.37, +12.7
Ge Ge Ru Ru Ru Ge Pb Pb Pb Pb, ×1, 13.44, +5.0
Ge Ru Pb Ge Ru Ru Pb Ge Pb Pb, ×1, 14.05, +7.7
Ge Pb Ru Ge Ru Pb Ru Pb Pb Ge, ×1, 14.34, +10.8
Ge Pb Pb Ru Ru Ge Ge Ru Pb Pb, ×1, 14.06, +11.8
Ge Ge Pb Ru Ru Pb Ru Pb Pb Ge, ×1, 13.93, +6.1
Ge Ru Ge Ru Ru Pb Ge Pb Pb Pb, ×1, 13.81, +0.6
Ge Pb Pb Ru Ru Ru Ge Ge Pb Pb, ×1, 14.08, +10.3
Ge Pb Ru Ru Ge Ru Pb Pb Pb Ge, ×1, 14.09, +9.1
Ge Pb Ge Ru Ru Pb Ge Ru Pb Pb, ×1, 14.35, +10.4
Ge Pb Ge Ru Ru Ru Pb Pb Pb Ge, ×1, 14.02, +7.7
Pb Ru Ge Ru Ru Ge Pb Pb Pb Ge, ×1, 13.80, +6.4
Ru Pb Ge Ru Ru Pb Ge Pb Pb Ge, ×1, 14.04, +10.6
Ge Ru Pb Ru Ru Ge Ge Pb Pb Pb, ×1, 13.56, +9.7
Ge Ru Pb Ge Ru Ge Pb Ru Pb Pb, ×1, 14.03, +8.8
Ge Ru Ge Pb Ru Ru Pb Pb Pb Ge, ×1, 14.05, +8.8
Ru Ge Ge Ru Ru Ge Pb Pb Pb Pb, ×1, 13.61, +5.3
Ge Ru Ge Ru Ge Ru Pb Pb Pb Pb, ×1, 13.74, +11.2

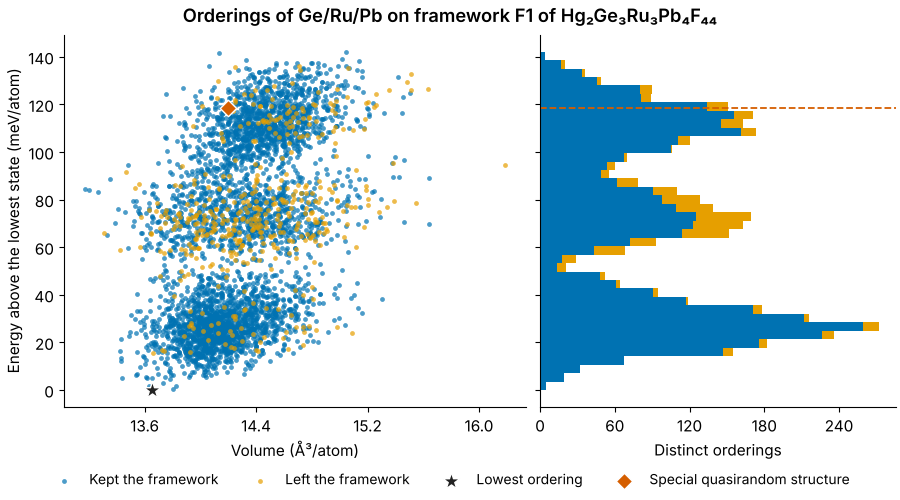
The 4,200 distinct orderings of Ge/Ru/Pb in the 56-atom cell of framework F1 lie from 0.0 to +142.2 meV/atom once relaxed. The special quasirandom structure lies at +118.6. The mean over all arrangements is +67.0. In 456 the atoms left the framework.
